# Thermoelectric transport: In3Ag3N4O16, polymorph S7

The bands are VASP's, in r²SCAN, with a Hubbard U where the polymorph has one.

The nominal charges in In3Ag3N4O16 are In +3, Ag +1, N +5 and O -2.

## Thermoelectric transport in In3Ag3N4O16 (S7)

The values are those of state S7, which stands for the polymorph. The bands, and any rates of scattering, are those of the calculation of the carriers.

### From the bands alone

The Seebeck coefficient S is the mean entropy that a carrier takes with it, over its charge. It depends on how the time between collisions changes with energy, and not on its size, so with few carriers, all of one kind, the bands nearly settle it. Rigid bands are filled to each doping. Two simple models show how much it hangs on the scattering: one time for all carriers, and a rate in proportion to the density of states, as sound waves give. σ/τ is the conductivity for each second of that one time. A mean S is tr(σS)/tr σ, in which each direction counts by its conductivity, so off-diagonal terms can put it outside the three entries shown. The second model's rate can turn the sign of S, which is that model's doing and no prediction. Where heat excites about as many carriers as the doping gives, electrons and holes cancel in S, which then hangs on the gap and on the ratio of their times.

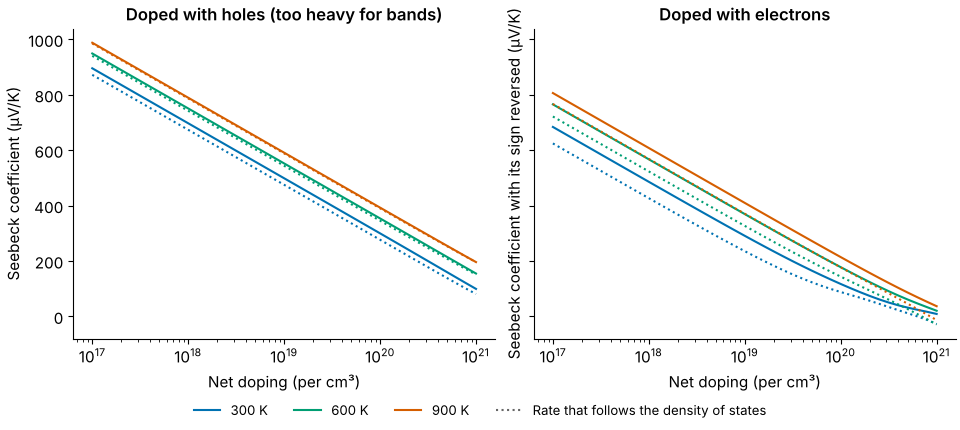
The Seebeck coefficient of In3Ag3N4O16 (S7) from its bands alone, for grains side by side. Solid lines give every carrier the same time between collisions, and dotted ones a rate of scattering in proportion to the density of states. Where the carriers are too heavy for bands, the values are only formal.

With holes, which are too heavy for band transport, so that these are formal values, BoltzTraP2's sums give the following, with S in μV/K:

| T (K) | Net doping per cm³ | Fermi level into the band (eV) | S xx | S yy | S zz | Mean S | Mean S in the second model | σ/τ (S/(m s)) |
| --- | --- | --- | --- | --- | --- | --- | --- | --- |
| 300 | 10¹⁷ | −0.231 | +884 | +924 | +901 | +896 | +872 | 1.75×10¹⁴ |
| 300 | 3×10¹⁷ | −0.203 | +789 | +829 | +806 | +801 | +777 | 5.24×10¹⁴ |
| 300 | 10¹⁸ | −0.172 | +685 | +725 | +702 | +697 | +674 | 1.75×10¹⁵ |
| 300 | 3×10¹⁸ | −0.143 | +590 | +631 | +608 | +603 | +579 | 5.23×10¹⁵ |
| 300 | 10¹⁹ | −0.112 | +487 | +527 | +504 | +499 | +475 | 1.74×10¹⁶ |
| 300 | 3×10¹⁹ | −0.083 | +392 | +432 | +409 | +404 | +381 | 5.19×10¹⁶ |
| 300 | 10²⁰ | −0.051 | +287 | +328 | +305 | +300 | +277 | 1.69×10¹⁷ |
| 300 | 3×10²⁰ | −0.021 | +189 | +233 | +211 | +204 | +182 | 4.72×10¹⁷ |
| 300 | 10²¹ | +0.020 | +73 | +128 | +110 | +99 | +81 | 1.22×10¹⁸ |
| 600 | 10¹⁷ | −0.507 | +920 | +992 | +954 | +949 | +941 | 9.13×10¹³ |
| 600 | 3×10¹⁷ | −0.450 | +825 | +897 | +859 | +855 | +846 | 2.74×10¹⁴ |
| 600 | 10¹⁸ | −0.388 | +721 | +794 | +756 | +751 | +742 | 9.13×10¹⁴ |
| 600 | 3×10¹⁸ | −0.331 | +626 | +699 | +661 | +656 | +648 | 2.74×10¹⁵ |
| 600 | 10¹⁹ | −0.269 | +523 | +595 | +557 | +552 | +544 | 9.11×10¹⁵ |
| 600 | 3×10¹⁹ | −0.212 | +428 | +501 | +462 | +458 | +449 | 2.72×10¹⁶ |
| 600 | 10²⁰ | −0.149 | +323 | +397 | +359 | +354 | +346 | 8.94×10¹⁶ |
| 600 | 3×10²⁰ | −0.090 | +226 | +303 | +264 | +259 | +252 | 2.57×10¹⁷ |
| 600 | 10²¹ | −0.018 | +116 | +204 | +159 | +155 | +151 | 7.40×10¹⁷ |
| 900 | 10¹⁷ | −0.795 | +950 | +1047 | +983 | +988 | +985 | 6.38×10¹³ |
| 900 | 3×10¹⁷ | −0.710 | +856 | +952 | +888 | +893 | +891 | 1.91×10¹⁴ |
| 900 | 10¹⁸ | −0.616 | +752 | +849 | +784 | +790 | +787 | 6.37×10¹⁴ |
| 900 | 3×10¹⁸ | −0.531 | +657 | +754 | +690 | +695 | +692 | 1.91×10¹⁵ |
| 900 | 10¹⁹ | −0.438 | +553 | +650 | +586 | +591 | +589 | 6.37×10¹⁵ |
| 900 | 3×10¹⁹ | −0.352 | +459 | +556 | +491 | +497 | +494 | 1.90×10¹⁶ |
| 900 | 10²⁰ | −0.258 | +355 | +452 | +387 | +393 | +390 | 6.29×10¹⁶ |
| 900 | 3×10²⁰ | −0.170 | +259 | +359 | +292 | +299 | +297 | 1.83×10¹⁷ |
| 900 | 10²¹ | −0.068 | +153 | +259 | +188 | +196 | +196 | 5.55×10¹⁷ |

With four different tenths of the k-points left out of the fit, the mean S at 300 K and 10¹⁹ holes per cm³ is +499.5, +498.9, +498.2 and +498.5.

With electrons, BoltzTraP2's sums give the following, with S in μV/K:

| T (K) | Net doping per cm³ | Fermi level into the band (eV) | S xx | S yy | S zz | Mean S | Mean S in the second model | σ/τ (S/(m s)) |
| --- | --- | --- | --- | --- | --- | --- | --- | --- |
| 300 | 10¹⁷ | −0.141 | −688 | −690 | −641 | −684 | −625 | 3.93×10¹⁵ |
| 300 | 3×10¹⁷ | −0.112 | −594 | −595 | −546 | −589 | −530 | 1.18×10¹⁶ |
| 300 | 10¹⁸ | −0.081 | −490 | −492 | −443 | −486 | −427 | 3.93×10¹⁶ |
| 300 | 3×10¹⁸ | −0.052 | −396 | −398 | −348 | −392 | −334 | 1.18×10¹⁷ |
| 300 | 10¹⁹ | −0.018 | −295 | −297 | −246 | −291 | −236 | 3.89×10¹⁷ |
| 300 | 3×10¹⁹ | +0.017 | −207 | −209 | −156 | −203 | −155 | 1.14×10¹⁸ |
| 300 | 10²⁰ | +0.069 | −118 | −123 | −69 | −117 | −88 | 3.57×10¹⁸ |
| 300 | 3×10²⁰ | +0.155 | −46 | −57 | −37 | −53 | −37 | 9.38×10¹⁸ |
| 300 | 10²¹ | +0.343 | +12 | −14 | −43 | −9 | +27 | 1.94×10¹⁹ |
| 600 | 10¹⁷ | −0.339 | −761 | −773 | −724 | −765 | −722 | 3.43×10¹⁵ |
| 600 | 3×10¹⁷ | −0.283 | −667 | −678 | −630 | −671 | −627 | 1.03×10¹⁶ |
| 600 | 10¹⁸ | −0.220 | −563 | −575 | −526 | −567 | −523 | 3.43×10¹⁶ |
| 600 | 3×10¹⁸ | −0.163 | −468 | −480 | −432 | −473 | −429 | 1.03×10¹⁷ |
| 600 | 10¹⁹ | −0.099 | −365 | −377 | −329 | −370 | −327 | 3.41×10¹⁷ |
| 600 | 3×10¹⁹ | −0.038 | −271 | −284 | −238 | −277 | −236 | 1.01×10¹⁸ |
| 600 | 10²⁰ | +0.041 | −170 | −185 | −147 | −178 | −144 | 3.22×10¹⁸ |
| 600 | 3×10²⁰ | +0.142 | −81 | −102 | −97 | −95 | −64 | 8.55×10¹⁸ |
| 600 | 10²¹ | +0.323 | +8 | −29 | −78 | −21 | +29 | 1.75×10¹⁹ |
| 900 | 10¹⁷ | −0.561 | −795 | −815 | −793 | −806 | −767 | 2.91×10¹⁵ |
| 900 | 3×10¹⁷ | −0.475 | −700 | −720 | −699 | −712 | −672 | 8.74×10¹⁵ |
| 900 | 10¹⁸ | −0.382 | −596 | −616 | −595 | −608 | −569 | 2.91×10¹⁶ |
| 900 | 3×10¹⁸ | −0.296 | −502 | −522 | −501 | −513 | −474 | 8.72×10¹⁶ |
| 900 | 10¹⁹ | −0.202 | −398 | −418 | −398 | −410 | −371 | 2.90×10¹⁷ |
| 900 | 3×10¹⁹ | −0.113 | −304 | −324 | −306 | −316 | −277 | 8.58×10¹⁷ |
| 900 | 10²⁰ | −0.007 | −200 | −222 | −214 | −214 | −177 | 2.74×10¹⁸ |
| 900 | 3×10²⁰ | +0.112 | −107 | −133 | −150 | −125 | −88 | 7.24×10¹⁸ |
| 900 | 10²¹ | +0.292 | −10 | −45 | −102 | −37 | +13 | 1.50×10¹⁹ |

With four different tenths of the k-points left out of the fit, the mean S at 300 K and 10¹⁹ electrons per cm³ is −291.3, −291.1, −291.2 and −291.2.

### Limits

The error bar on a Seebeck coefficient from the bands alone is its largest change when a tenth of the k-points is left out of the fit. That covers the sampling alone, and not the functional or the model. Along [−1 0 2] the electrons' mass is over 3, so their motion that way would be by hopping, and band transport's values along it aren't to be believed. Spin–orbit coupling is left out of S7, though heavy elements make up much of a band edge in the run that relaxed the cell, so that side's mass is uncertain. No power factor is given for holes. The holes' conductivity mass is over 3 electron masses, so they would go only about an atomic spacing between collisions, and band transport doesn't describe them. No power factor is given for electrons. It would need the static permittivity and the elastic constants of this cell from DFT. The holes are so heavy that they may hop, and the Seebeck coefficient of a band then doesn't apply. The bands are taken as rigid, and as they are at 0 K. Whether the crystal can be doped so far, or survives these temperatures, isn't decided here.
